# Raman spectrum: Al2ZnW3O13, polymorph F2

The nominal charges in Al2ZnW3O13 are Al +3, Zn +2, W +6 and O -2.

The state of this polymorph that was run is F2-1.

## The Raman tensors

A vibration scatters light if it changes the polarisability. The modes are from r²SCAN+rVV10. Third-order perturbation theory in r²SCAN, in our DFT code, gives how a shift of each atom changes the cell's polarisability. It also gives an estimate of its own error.

It returned these slopes of the polarisability in Å², for a shift of each atom along each axis, and 0.109 Å² as its estimate of any one's error. They were then made to sum to zero over the atoms, and averaged over the symmetry.

| Atom | Shift | xx | yy | zz | yz | xz | xy |
| --- | --- | --- | --- | --- | --- | --- | --- |
| O1 | x | -2.5961 | -2.7444 | -0.3240 | 0.7432 | -1.2522 | 2.7240 |
| O1 | y | 5.2630 | 11.2553 | 3.9342 | -2.1173 | -0.7729 | 1.8355 |
| O1 | z | -3.5686 | -4.1149 | -6.9499 | 2.8466 | 0.8355 | -1.0446 |
| O2 | x | 2.0919 | 1.2933 | -0.0248 | -0.5578 | 1.5970 | -3.0050 |
| O2 | y | -6.1187 | -13.8030 | -5.8110 | 1.9808 | 0.2239 | -2.3201 |
| O2 | z | 3.8132 | 3.6445 | 7.9416 | -2.8975 | -0.3960 | 1.2087 |
| O3 | x | -9.9170 | -7.5456 | -5.5348 | -1.6705 | 2.3533 | -0.0473 |
| O3 | y | -0.4640 | -0.8188 | 0.6128 | 1.4814 | 0.1654 | -2.8831 |
| O3 | z | 4.1832 | 5.3884 | 8.8452 | 2.9774 | -3.1742 | 0.4954 |
| O4 | x | 4.9021 | 0.6395 | 0.8537 | -0.9714 | 0.7137 | 1.2535 |
| O4 | y | 4.2752 | 4.4363 | 0.6338 | 0.8418 | 1.3165 | 1.2215 |
| O4 | z | 2.2735 | 1.2911 | 6.1863 | -0.0268 | 2.9225 | -0.7745 |
| O5 | x | -6.2758 | -1.4385 | -2.0771 | 0.9568 | -0.9047 | -1.5593 |
| O5 | y | -5.3119 | -5.0048 | -1.5744 | -0.9638 | -0.6453 | -1.4407 |
| O5 | z | -2.0583 | -0.5474 | -5.8141 | -0.3211 | -2.2665 | 1.3790 |
| O6 | x | 9.2607 | 6.6729 | 4.2263 | 2.5796 | -2.5878 | 0.2023 |
| O6 | y | 0.9015 | 1.6832 | -0.2622 | -0.8527 | 0.0579 | 2.4397 |
| O6 | z | -5.4762 | -4.8855 | -7.8819 | -3.8301 | 3.5674 | -0.2182 |
| O7 | x | -4.5194 | 0.7781 | 0.0845 | 1.1777 | 0.4144 | 0.3905 |
| O7 | y | -1.8917 | -3.4057 | -2.3359 | -0.9120 | 1.5805 | 1.8702 |
| O7 | z | 0.0460 | -2.7232 | -7.3692 | -3.5222 | 0.7280 | 0.8166 |
| O8 | x | 1.5661 | -3.5432 | -2.8009 | 1.1239 | -0.8483 | -1.1493 |
| O8 | y | -1.4104 | 1.3140 | -0.3133 | -1.5798 | 1.6058 | -1.0761 |
| O8 | z | -0.2774 | -0.1974 | 2.7373 | 0.1605 | -1.1504 | 1.2503 |
| O9 | x | 2.8322 | -0.6944 | 2.1106 | 0.6505 | 0.7279 | 0.5452 |
| O9 | y | 3.1158 | 4.4520 | 2.2813 | 0.1092 | 1.4188 | -0.3635 |
| O9 | z | 3.2255 | -1.5926 | 4.0507 | 0.8919 | 2.3813 | -0.0236 |
| O10 | x | -3.7628 | 1.1744 | -1.2569 | 0.2724 | -0.1270 | 0.0163 |
| O10 | y | -0.6116 | -0.9262 | -0.0957 | 0.2486 | -0.1088 | 1.4363 |
| O10 | z | -3.2106 | 0.3380 | -3.8753 | 0.1375 | -1.4640 | 0.6542 |
| O11 | x | -1.8554 | 4.1118 | 0.8588 | -1.1421 | 0.3829 | -0.6083 |
| O11 | y | 0.4365 | -2.1991 | 1.3327 | 0.2752 | -0.1188 | 2.3949 |
| O11 | z | -0.0330 | -0.7125 | -3.6398 | 1.4428 | 0.3043 | -1.3790 |
| O12 | x | 1.5813 | -2.3399 | 0.1465 | -0.1196 | 0.5486 | 0.3942 |
| O12 | y | 0.4576 | 3.3489 | 0.6632 | 0.4105 | -0.3702 | -1.7312 |
| O12 | z | -0.2739 | 2.3639 | 4.6322 | 1.6291 | -0.7294 | -0.3929 |
| O13 | x | 6.7181 | 0.6689 | -0.0895 | -0.9903 | -0.3417 | 0.0235 |
| O13 | y | -0.3949 | -0.7465 | 0.9764 | -0.2703 | 0.6419 | 0.7184 |
| O13 | z | 0.7099 | -0.7872 | -3.6340 | 1.4896 | 1.5400 | -0.8613 |
| O14 | x | -4.4070 | -1.1324 | -2.8753 | -0.8275 | -1.9736 | 2.4632 |
| O14 | y | 6.4849 | 11.7144 | 4.6778 | -2.3448 | 1.0441 | -2.7694 |
| O14 | z | -3.5495 | -1.9178 | -8.8268 | 2.5112 | -2.2324 | -0.2370 |
| O15 | x | -2.3733 | -4.0072 | -0.4349 | -0.9965 | -1.4572 | -1.3106 |
| O15 | y | -0.0301 | -3.0628 | 0.5583 | -0.7263 | 0.9980 | -1.1817 |
| O15 | z | -0.4469 | -1.7592 | -2.7478 | -1.9560 | 1.3135 | 0.7029 |
| O16 | x | 2.3998 | 3.9802 | -0.2170 | 0.5676 | 1.7266 | 1.6299 |
| O16 | y | 0.2674 | 4.2152 | -0.0953 | 0.5786 | -0.9955 | 1.3525 |
| O16 | z | 0.5325 | 1.4505 | 4.3408 | 2.2256 | -0.2451 | -0.2558 |
| O17 | x | 3.5135 | 0.4005 | 1.5131 | 0.4737 | 1.6771 | -2.5470 |
| O17 | y | -7.7388 | -11.0374 | -3.0793 | 2.2086 | -1.1406 | 2.5075 |
| O17 | z | 4.8140 | 3.4510 | 7.8825 | -2.2205 | 2.5928 | -0.7815 |
| O18 | x | -10.6827 | -1.8405 | -3.2059 | 0.1756 | 1.5475 | -1.0183 |
| O18 | y | 1.1166 | 1.0610 | 0.2728 | 1.0358 | -0.5000 | -1.4270 |
| O18 | z | 0.5904 | 1.5549 | 7.3142 | -0.8447 | -2.5613 | 1.0896 |
| O19 | x | 8.3661 | 3.5817 | 3.6746 | -0.0336 | 1.2740 | 1.4150 |
| O19 | y | 2.7117 | 5.1188 | 2.8905 | 2.6424 | 0.1465 | 1.9946 |
| O19 | z | 6.3942 | 5.0835 | 10.1803 | 1.2280 | 0.9834 | 1.4251 |
| O20 | x | 4.5065 | 3.9693 | 1.4839 | 0.3070 | 1.4529 | -2.3126 |
| O20 | y | -4.3292 | -10.4878 | -3.7401 | 0.5407 | 0.3385 | 1.1021 |
| O20 | z | 4.1338 | 8.6381 | 7.0157 | -1.6610 | 0.8156 | -0.8863 |
| O21 | x | -1.5609 | -1.3487 | -1.2861 | 1.2193 | -1.5952 | 1.9898 |
| O21 | y | 4.6666 | 9.6977 | 4.7800 | -2.6108 | 0.7327 | -1.1534 |
| O21 | z | -4.5518 | -8.4084 | -8.2019 | 2.8531 | -0.5690 | 2.1087 |
| O22 | x | -6.1754 | -2.4766 | -1.9471 | -0.6343 | 0.2826 | -0.9060 |
| O22 | y | -2.6004 | -5.3027 | -2.0368 | -2.3681 | -0.2550 | -0.9535 |
| O22 | z | -5.8714 | -4.5843 | -8.1696 | -1.7926 | 0.9054 | -1.1752 |
| O23 | x | -9.3203 | -2.8183 | -2.8237 | 0.0764 | 3.5414 | -0.2758 |
| O23 | y | 1.1686 | 1.0584 | -1.3294 | 1.1197 | -0.0698 | -1.7848 |
| O23 | z | 7.2068 | 2.1056 | 6.2031 | -0.5975 | -1.2696 | -0.3186 |
| O24 | x | 12.6988 | 4.7151 | 4.4716 | 0.0979 | -1.1136 | 0.6995 |
| O24 | y | 0.0369 | -0.4605 | -0.4071 | -1.9899 | -0.1251 | 2.1673 |
| O24 | z | -7.9070 | -3.4937 | -9.3127 | -0.6849 | 1.8583 | -0.0407 |
| O25 | x | 5.2923 | -2.3054 | 1.7101 | 0.1589 | -0.7104 | -1.5038 |
| O25 | y | 1.2818 | 3.3542 | 2.2934 | -0.8063 | -0.4584 | -3.2086 |
| O25 | z | 1.4697 | 0.9815 | 5.8300 | -0.2241 | 0.3574 | 0.4099 |
| O26 | x | 5.0574 | 5.3770 | 4.5520 | 0.0132 | 1.4855 | 2.0577 |
| O26 | y | -0.6828 | -1.7883 | -1.5639 | -0.0150 | 0.2696 | 3.2856 |
| O26 | z | -1.4424 | -1.6078 | -5.3007 | 0.2948 | 1.0811 | 0.1894 |
| Al1 | x | -0.0741 | 0.6430 | 0.0801 | 0.1765 | 0.0740 | 0.3133 |
| Al1 | y | 0.9589 | 0.7572 | 1.4800 | 0.1581 | -0.0610 | 0.0999 |
| Al1 | z | -0.5226 | -0.3819 | -1.5192 | 0.1831 | -0.8009 | -0.3076 |
| Al2 | x | -3.5086 | -4.0507 | 0.0824 | -1.3442 | -3.2678 | -2.1673 |
| Al2 | y | 2.0253 | -1.0657 | 3.5688 | 2.3326 | -0.5705 | 0.3700 |
| Al2 | z | 1.9895 | -2.0640 | 1.1339 | -1.6500 | -1.5969 | -0.8332 |
| Al3 | x | 0.4417 | -1.3761 | -0.8349 | -2.8412 | -1.6604 | -1.4092 |
| Al3 | y | -1.6455 | 0.2814 | -1.0377 | -0.0377 | 1.7138 | 2.2460 |
| Al3 | z | -0.2719 | 0.4584 | -1.3642 | -0.1105 | 0.3530 | -0.3724 |
| Al4 | x | 1.6654 | 1.8084 | 3.3847 | 2.8401 | 1.4047 | 1.5798 |
| Al4 | y | 1.1537 | 0.0015 | 0.4084 | -0.3218 | -2.4212 | -2.0776 |
| Al4 | z | -0.8759 | -1.2781 | -1.9429 | 0.5705 | -1.5698 | 0.5037 |
| Zn1 | x | 3.7296 | 2.2916 | -0.8465 | -0.4435 | 0.6515 | 1.5075 |
| Zn1 | y | -1.0945 | 1.4118 | -0.4253 | 0.1499 | -1.1942 | 0.3172 |
| Zn1 | z | -2.3839 | 3.3547 | 2.4944 | 1.3284 | 1.0140 | -1.5749 |
| Zn2 | x | -1.8832 | 0.5810 | 0.5367 | 0.0773 | -0.4605 | 0.9112 |
| Zn2 | y | 2.0733 | 1.4899 | -1.1690 | -1.1059 | 0.0672 | -1.8084 |
| Zn2 | z | 0.8265 | 0.2153 | -0.3481 | 0.1560 | -0.8731 | -0.2834 |
| W1 | x | 1.8823 | -0.3881 | 3.1562 | -0.5486 | 0.4093 | -0.7570 |
| W1 | y | 0.2852 | -6.8108 | -2.0195 | 4.6098 | -0.8908 | 4.7246 |
| W1 | z | -1.8570 | 6.3742 | 5.3961 | -2.2152 | 6.6264 | 0.2708 |
| W2 | x | -7.6680 | 0.9921 | -6.5382 | -0.3039 | -0.0473 | 0.6773 |
| W2 | y | 3.0454 | 7.2646 | 2.3006 | -2.5253 | -1.0263 | -6.0118 |
| W2 | z | 5.6514 | -7.1365 | 0.2235 | 3.2220 | -7.5419 | 0.7910 |
| W3 | x | -9.8218 | -3.1542 | -3.4627 | -1.8339 | 2.5511 | 1.1323 |
| W3 | y | -4.4134 | -0.2312 | 0.8173 | -0.4394 | -0.5976 | -1.8366 |
| W3 | z | 2.0779 | -5.7241 | -1.7761 | 7.1111 | -6.0266 | 3.7160 |
| W4 | x | -7.4630 | 2.4371 | -5.0658 | -0.0775 | -0.3079 | -3.4691 |
| W4 | y | -4.1875 | -11.3927 | -6.7601 | 2.1654 | -1.2266 | -2.6128 |
| W4 | z | -1.1178 | 1.3701 | -0.7010 | -6.1324 | -3.5419 | -2.7745 |
| W5 | x | 7.1017 | -0.9995 | 4.3812 | 0.7033 | -2.4555 | 3.2524 |
| W5 | y | -1.1126 | 9.9207 | 3.1253 | -1.6134 | 1.7424 | 3.5586 |
| W5 | z | -2.7556 | -0.3040 | -3.1540 | 6.2334 | 4.0307 | 2.7191 |
| W6 | x | 8.2574 | -1.9122 | 4.3391 | 0.9452 | -3.7052 | -1.1328 |
| W6 | y | 2.3126 | -5.2925 | -3.5518 | 0.7117 | -0.5149 | 0.9980 |
| W6 | z | -1.4864 | 6.1568 | 0.1215 | -8.8055 | 3.7987 | -5.1952 |

Summing over the atoms with a mode's eigenvector, over the roots of the masses, gives its Raman tensor, in Å²/√amu. A degenerate mode has one for each partner.

| cm⁻¹ | Symmetry | xx | yy | zz | yz | xz | xy |
| --- | --- | --- | --- | --- | --- | --- | --- |
| 64.2 | A | 0.142 | 0.066 | 0.037 | -0.124 | 0.022 | -0.251 |
| 72.7 | A | -0.250 | -0.068 | -0.154 | -0.074 | 0.063 | 0.007 |
| 88.4 | A | -0.054 | -0.025 | -0.085 | 0.046 | -0.013 | -0.086 |
| 99.5 | A | -0.178 | 0.320 | 0.040 | -0.284 | 0.153 | -0.109 |
| 106.2 | A | -0.156 | 0.082 | 0.232 | -0.130 | -0.035 | -0.066 |
| 111.9 | A | 0.084 | 0.081 | 0.081 | 0.126 | -0.105 | 0.000 |
| 115.2 | A | -0.139 | 0.004 | -0.219 | 0.101 | 0.028 | 0.100 |
| 125.1 | A | 0.027 | -0.087 | 0.090 | -0.053 | -0.040 | 0.011 |
| 127.3 | A | 0.017 | 0.127 | -0.021 | -0.053 | -0.133 | 0.002 |
| 131.1 | A | -0.150 | 0.019 | -0.122 | 0.062 | 0.133 | -0.003 |
| 141.0 | A | 0.547 | -0.055 | 0.074 | -0.200 | -0.193 | 0.102 |
| 144.7 | A | 0.151 | -0.070 | -0.039 | 0.030 | 0.057 | 0.028 |
| 159.2 | A | -0.089 | 0.343 | -0.067 | -0.068 | -0.046 | 0.054 |
| 167.2 | A | 0.095 | -0.220 | 0.072 | -0.084 | -0.255 | -0.048 |
| 176.6 | A | -0.283 | -0.126 | 0.044 | 0.300 | -0.022 | -0.122 |
| 177.2 | A | -0.111 | 0.143 | -0.256 | 0.093 | -0.160 | -0.024 |
| 179.9 | A | 0.141 | -0.432 | 0.003 | -0.024 | 0.027 | -0.024 |
| 193.6 | A | 0.219 | 0.072 | 0.197 | 0.117 | -0.129 | -0.057 |
| 195.0 | A | 0.325 | -0.002 | 0.012 | 0.093 | -0.356 | -0.072 |
| 195.6 | A | -0.336 | -0.273 | 0.169 | -0.083 | 0.152 | 0.133 |
| 209.2 | A | -0.145 | 0.358 | 0.649 | -0.128 | 0.201 | 0.036 |
| 210.9 | A | -0.005 | -0.168 | 0.264 | 0.009 | -0.240 | -0.004 |
| 221.9 | A | -0.101 | 0.061 | 0.018 | -0.040 | 0.048 | -0.189 |
| 223.3 | A | 0.136 | 0.013 | 0.001 | -0.411 | -0.036 | 0.000 |
| 227.3 | A | -0.107 | 0.453 | -0.057 | 0.354 | -0.198 | -0.327 |
| 231.2 | A | -0.353 | -0.358 | 0.030 | 0.233 | 0.253 | 0.125 |
| 238.1 | A | -0.064 | 0.650 | 0.086 | -0.242 | 0.073 | -0.340 |
| 245.4 | A | -0.468 | 0.194 | -0.125 | 0.093 | 0.038 | 0.101 |
| 248.8 | A | 0.131 | 0.493 | 0.124 | 0.242 | -0.005 | 0.534 |
| 252.5 | A | -0.432 | -0.384 | -0.101 | 0.065 | -0.054 | 0.325 |
| 261.4 | A | 0.623 | -0.315 | -0.638 | -0.327 | -0.110 | 0.575 |
| 263.0 | A | 0.027 | 0.251 | -0.151 | 0.169 | -0.319 | 0.206 |
| 267.1 | A | 0.083 | -0.188 | 0.322 | 0.118 | 0.184 | -0.092 |
| 269.6 | A | 0.492 | -0.343 | -0.149 | -0.055 | 0.242 | -0.066 |
| 275.7 | A | -0.006 | 0.731 | 0.311 | -0.019 | -0.150 | 0.545 |
| 283.5 | A | -0.063 | -0.217 | 0.033 | 0.061 | -0.079 | 0.016 |
| 285.1 | A | -0.167 | -0.607 | 0.362 | 0.524 | 0.078 | -0.246 |
| 290.0 | A | 0.311 | 0.430 | -0.007 | 0.258 | 0.073 | -0.658 |
| 298.3 | A | -0.106 | 0.242 | -0.042 | 0.062 | 0.235 | -0.488 |
| 303.8 | A | 0.069 | 0.348 | 0.197 | 0.043 | 0.066 | -0.429 |
| 306.6 | A | 0.065 | -0.435 | 0.141 | -0.187 | 0.262 | -0.106 |
| 308.5 | A | 0.118 | 0.064 | -0.272 | 0.094 | 0.417 | -0.206 |
| 320.1 | A | 0.070 | 0.369 | -0.287 | -0.122 | 0.077 | -0.322 |
| 327.0 | A | -0.139 | -0.032 | -0.006 | 0.239 | -0.073 | -0.330 |
| 330.9 | A | 0.069 | -0.348 | 0.418 | 0.008 | 0.034 | -0.107 |
| 338.1 | A | -0.254 | -0.808 | 0.355 | 0.194 | -0.523 | 0.302 |
| 343.2 | A | -0.120 | -0.406 | -0.590 | -0.065 | 0.103 | -0.731 |
| 345.6 | A | -0.342 | 0.219 | -0.012 | 0.402 | -0.252 | 0.027 |
| 350.4 | A | -0.218 | -0.721 | 0.258 | 0.278 | 0.132 | -0.033 |
| 357.2 | A | 0.008 | -0.286 | 0.057 | -0.332 | -0.168 | 0.217 |
| 367.0 | A | -0.008 | 1.152 | -0.387 | -0.136 | 0.127 | 0.317 |
| 374.3 | A | 0.610 | -0.365 | 0.180 | 0.433 | 0.257 | -0.357 |
| 378.8 | A | -0.679 | 0.223 | -0.749 | -0.137 | -0.049 | -0.363 |
| 383.3 | A | -0.464 | 0.046 | -0.370 | 0.293 | 0.102 | 0.574 |
| 386.1 | A | 0.510 | -0.104 | 0.265 | -0.032 | 0.383 | -0.411 |
| 390.2 | A | -0.414 | -0.362 | 0.374 | -0.059 | 0.163 | -0.070 |
| 396.6 | A | -0.103 | 0.082 | -0.139 | -0.126 | -0.049 | -0.591 |
| 398.7 | A | 0.534 | 0.177 | -0.131 | 0.253 | 0.330 | 0.153 |
| 401.9 | A | -1.164 | -0.370 | -0.020 | 0.158 | 0.352 | -0.518 |
| 414.7 | A | 0.324 | 0.459 | -0.256 | 0.240 | 1.027 | -0.496 |
| 418.7 | A | -0.024 | -0.012 | 0.187 | 0.357 | -0.319 | 0.398 |
| 428.9 | A | 0.228 | -0.428 | 0.103 | -0.351 | -0.039 | -0.326 |
| 434.4 | A | 0.626 | 0.266 | -0.009 | -0.165 | 0.143 | -0.089 |
| 439.8 | A | -1.202 | -0.109 | 0.565 | 0.012 | -0.379 | 0.068 |
| 445.9 | A | 0.308 | 0.317 | -0.971 | 0.153 | -0.237 | 0.038 |
| 450.1 | A | -0.433 | 0.391 | 0.212 | 0.426 | 0.026 | 0.240 |
| 451.5 | A | -0.167 | -0.456 | -0.618 | 0.893 | -0.494 | -0.361 |
| 459.5 | A | -0.592 | -0.433 | 0.611 | -0.159 | -0.237 | -0.509 |
| 467.8 | A | 1.511 | 1.431 | -1.634 | 0.179 | -0.061 | -0.156 |
| 476.7 | A | 0.568 | -0.683 | -0.593 | -0.375 | 0.834 | 0.532 |
| 481.4 | A | 1.091 | 1.277 | -1.801 | 0.004 | -0.339 | -0.243 |
| 492.3 | A | -0.505 | -0.072 | 0.578 | -0.316 | 0.200 | 0.104 |
| 495.4 | A | -0.261 | 0.149 | 0.209 | -0.382 | -0.187 | -0.250 |
| 501.8 | A | -0.185 | -0.317 | 0.012 | -0.428 | 0.191 | 0.183 |
| 503.2 | A | -0.280 | 0.654 | 0.232 | -0.188 | -0.155 | -0.326 |
| 515.1 | A | -0.009 | 0.699 | -0.599 | -0.138 | -0.210 | 0.265 |
| 521.3 | A | -0.924 | -0.705 | -0.325 | 0.620 | -0.412 | -0.025 |
| 528.2 | A | -0.264 | -0.066 | 0.669 | 0.095 | -0.264 | -0.329 |
| 532.5 | A | -0.403 | 1.017 | 0.042 | -0.637 | 0.190 | -0.093 |
| 534.4 | A | -0.333 | -0.350 | -0.627 | 0.380 | 0.146 | 0.369 |
| 537.9 | A | -1.211 | 1.020 | -0.595 | 0.319 | 0.365 | 0.009 |
| 547.6 | A | 0.003 | -0.988 | 0.411 | 0.647 | -0.166 | -0.108 |
| 561.6 | A | -0.612 | 0.234 | 0.100 | -0.038 | 0.453 | 0.320 |
| 570.4 | A | 0.124 | -0.003 | -0.256 | 0.507 | 0.393 | 0.562 |
| 579.7 | A | 0.891 | 0.064 | -0.257 | -0.287 | 0.051 | 0.012 |
| 589.1 | A | 0.508 | 0.744 | 0.447 | 0.196 | -0.378 | -0.157 |
| 607.2 | A | 1.568 | -1.011 | -0.178 | -0.385 | 0.166 | -0.125 |
| 619.5 | A | -1.329 | -0.397 | -0.518 | 0.224 | -0.610 | -0.135 |
| 636.1 | A | 0.290 | 1.116 | 0.827 | 0.029 | 0.194 | 0.445 |
| 653.5 | A | 0.134 | -0.326 | 0.717 | -0.081 | -0.405 | -0.514 |
| 677.8 | A | -0.239 | 1.157 | 1.831 | 0.374 | 0.271 | -0.312 |
| 696.8 | A | -0.847 | 1.151 | -1.131 | -0.250 | 0.419 | -0.134 |
| 702.2 | A | 0.434 | 0.306 | -0.358 | 0.576 | 0.459 | -1.007 |
| 713.2 | A | 0.791 | 0.637 | 0.951 | 0.306 | 0.466 | -0.640 |
| 725.9 | A | 0.741 | 0.001 | -0.461 | 0.181 | -0.545 | -0.015 |
| 738.9 | A | -0.177 | 0.670 | -0.359 | 0.118 | 0.495 | -0.099 |
| 750.2 | A | -0.120 | -1.343 | 0.051 | 0.373 | 0.656 | 0.505 |
| 757.1 | A | -1.397 | 0.374 | -0.061 | 0.562 | 0.425 | 0.342 |
| 793.8 | A | -1.545 | -0.303 | -0.698 | -0.896 | 0.080 | -0.614 |
| 804.2 | A | 0.218 | 0.645 | 0.708 | 0.346 | 0.615 | 0.578 |
| 834.9 | A | 0.960 | -0.447 | 0.975 | 0.964 | -1.151 | 0.295 |
| 846.0 | A | 0.015 | -2.649 | -1.287 | 1.443 | -0.943 | 1.100 |
| 873.9 | A | -1.706 | -1.475 | -1.646 | 0.444 | 0.127 | 0.050 |
| 893.7 | A | 1.731 | 0.241 | 1.774 | 0.676 | 0.198 | 0.166 |
| 919.5 | A | 2.259 | 1.999 | 2.280 | -0.581 | 0.504 | -0.168 |
| 931.0 | A | -0.234 | -2.004 | -1.082 | -0.425 | 0.583 | -0.533 |
| 947.8 | A | 1.271 | 0.745 | 1.230 | 0.471 | -0.339 | -0.592 |
| 955.7 | A | 2.509 | 2.334 | 2.662 | -0.602 | 0.238 | 0.593 |
| 968.0 | A | -3.667 | -1.994 | -2.758 | -0.121 | 0.184 | 0.515 |
| 974.3 | A | 1.042 | 0.773 | 0.587 | 0.406 | -0.035 | -0.016 |
| 981.8 | A | 6.514 | 7.073 | 6.377 | 0.054 | -0.528 | 0.323 |

## The lines of a powder

A powder sees only a tensor's mean a and its anisotropy γ, summed in squares over any partners. The activity, here for each primitive cell, is 45a² + 7γ², and the depolarisation ratio is 3γ²/(45a² + 4γ²), which is 0.75 unless the mode keeps the whole symmetry. For the strongest line, at 982 cm⁻¹ (A), a² = 44.2847 and γ² = 1.5674 Å⁴/amu, so 45a² + 7γ² = 2003.78. A line's area is the activity times (ν₀ − ν)⁴ (n + 1)/ν, where ν₀ is the laser's 18,797 cm⁻¹ and n is the mode's occupation, here 0.009 at 300 K. These modes include polar ones. Light that is sent straight back makes a wave along its own path, whose field mixes those modes and moves some of their scattering to other frequencies. So the waves were found for 300 directions, and each one's scattering was shared among the modes that it is made of, with a weight of 1/(1 + (Δ/15 cm⁻¹)⁴) for its distance Δ from each. That usually lowers a polar line's activity, and mixing can raise it. The depolarisation ratios are those of the plain tensors. For this line the activity that is seen becomes 1928.82. As the share of the light that is sent straight back, this line's is 269 × 10⁻⁹ per cm and steradian.

| cm⁻¹ | Symmetry | a² | γ² | Activity (Å⁴/amu) | Activity seen | Depolarisation | Area (strongest = 100) | Kinetic energy and motion |
| --- | --- | --- | --- | --- | --- | --- | --- | --- |
| 64.2 | A | 0.0067 | 0.245 | 2.02 | 2.00 | 0.57 | 7.2 | Zn 84% |
| 72.7 | A | 0.0247 | 0.0534 | 1.49 | 1.48 | 0.12 | 4.2 | W 67%, O 19% |
| 88.4 | A | 0.0030 | 0.0319 | 0.359 | 0.348 | 0.36 | 0.7 | W 68%, O 19% |
| 99.5 | A | 0.0037 | 0.535 | 3.91 | 4.04 | 0.70 | 6.6 | W 66%, Zn 19% |
| 106.2 | A | 0.0028 | 0.182 | 1.40 | 1.14 | 0.64 | 1.6 | W 76% |
| 111.9 | A | 0.0067 | 0.0803 | 0.865 | 0.848 | 0.39 | 1.1 | W 80% |
| 115.2 | A | 0.0139 | 0.101 | 1.33 | 1.35 | 0.30 | 1.7 | W 71% |
| 125.1 | A | 0.0001 | 0.0377 | 0.268 | 0.284 | 0.73 | 0.3 | W 57%, O 19%, Zn 19% |
| 127.3 | A | 0.0017 | 0.0791 | 0.628 | 0.678 | 0.61 | 0.7 | W 73%, O 16% |
| 131.1 | A | 0.0071 | 0.0889 | 0.943 | 0.880 | 0.39 | 0.9 | W 75%, O 18% |
| 141.0 | A | 0.0356 | 0.564 | 5.55 | 5.31 | 0.44 | 4.6 | W 55%, Zn 33% |
| 144.7 | A | 0.0002 | 0.0574 | 0.411 | 0.632 | 0.72 | 0.5 | W 53%, Zn 30% |
| 159.2 | A | 0.0039 | 0.207 | 1.62 | 1.63 | 0.62 | 1.2 | W 55%, O 22%, Zn 20% |
| 167.2 | A | 0.0003 | 0.315 | 2.22 | 2.28 | 0.74 | 1.5 | W 51%, O 25%, Zn 22% |
| 176.6 | A | 0.0148 | 0.396 | 3.44 | 3.40 | 0.53 | 2.0 | W 52%, Zn 23%, O 22% |
| 177.2 | A | 0.0056 | 0.227 | 1.84 | 1.94 | 0.59 | 1.1 | W 49%, O 25%, Zn 23% |
| 179.9 | A | 0.0092 | 0.274 | 2.33 | 2.23 | 0.54 | 1.3 | W 40%, O 31%, Zn 23% |
| 193.6 | A | 0.0264 | 0.120 | 2.03 | 2.16 | 0.22 | 1.1 | O 65%, W 25% |
| 195.0 | A | 0.0125 | 0.524 | 4.23 | 4.10 | 0.59 | 2.1 | O 50%, W 44% |
| 195.6 | A | 0.0216 | 0.370 | 3.56 | 3.49 | 0.45 | 1.8 | O 57%, W 26% |
| 209.2 | A | 0.0827 | 0.658 | 8.33 | 8.19 | 0.31 | 3.7 | O 70%, W 19% |
| 210.9 | A | 0.0009 | 0.317 | 2.26 | 2.19 | 0.73 | 1.0 | O 51%, W 34% |
| 221.9 | A | 0.0001 | 0.140 | 0.984 | 1.87 | 0.75 | 0.8 | O 61%, Al 20% |
| 223.3 | A | 0.0025 | 0.528 | 3.81 | 3.51 | 0.71 | 1.4 | O 50%, Zn 25%, W 20% |
| 227.3 | A | 0.0093 | 1.10 | 8.14 | 7.90 | 0.69 | 3.1 | O 61%, W 18%, Al 17% |
| 231.2 | A | 0.0516 | 0.551 | 6.18 | 6.23 | 0.37 | 2.4 | O 59%, W 24% |
| 238.1 | A | 0.0501 | 0.965 | 9.01 | 8.56 | 0.47 | 3.1 | O 74%, Zn 15% |
| 245.4 | A | 0.0177 | 0.390 | 3.53 | 6.28 | 0.50 | 2.2 | O 39%, Zn 26%, W 23% |
| 248.8 | A | 0.0622 | 1.16 | 11.0 | 9.40 | 0.47 | 3.2 | O 75% |
| 252.5 | A | 0.0935 | 0.434 | 7.25 | 5.21 | 0.22 | 1.7 | O 75%, W 18% |
| 261.4 | A | 0.0122 | 2.63 | 19.0 | 16.3 | 0.71 | 5.2 | O 74% |
| 263.0 | A | 0.0018 | 0.639 | 4.55 | 5.39 | 0.73 | 1.7 | O 62%, Al 20% |
| 267.1 | A | 0.0052 | 0.364 | 2.78 | 4.46 | 0.65 | 1.4 | O 74% |
| 269.6 | A | 0 | 0.770 | 5.39 | 5.55 | 0.75 | 1.7 | O 81% |
| 275.7 | A | 0.119 | 1.37 | 14.9 | 12.0 | 0.38 | 3.5 | O 78% |
| 283.5 | A | 0.0068 | 0.0782 | 0.855 | 5.31 | 0.38 | 1.5 | O 86% |
| 285.1 | A | 0.0188 | 1.73 | 13.0 | 9.85 | 0.67 | 2.7 | O 80% |
| 290.0 | A | 0.0597 | 1.67 | 14.4 | 11.2 | 0.53 | 3.0 | O 85% |
| 298.3 | A | 0.0010 | 0.995 | 7.01 | 7.23 | 0.74 | 1.9 | O 66% |
| 303.8 | A | 0.0419 | 0.630 | 6.29 | 7.12 | 0.43 | 1.8 | O 77%, Al 18% |
| 306.6 | A | 0.0058 | 0.637 | 4.72 | 4.15 | 0.68 | 1.0 | O 85% |
| 308.5 | A | 0.0009 | 0.809 | 5.70 | 4.61 | 0.74 | 1.1 | O 66%, Al 26% |
| 320.1 | A | 0.0026 | 0.698 | 5.00 | 4.47 | 0.72 | 1.0 | O 71%, Al 23% |
| 327.0 | A | 0.0035 | 0.529 | 3.86 | 4.32 | 0.70 | 1.0 | O 85% |
| 330.9 | A | 0.0022 | 0.479 | 3.45 | 3.49 | 0.71 | 0.8 | O 75%, Al 19% |
| 338.1 | A | 0.0556 | 2.22 | 18.1 | 21.1 | 0.59 | 4.5 | O 81% |
| 343.2 | A | 0.138 | 1.81 | 18.9 | 15.5 | 0.40 | 3.2 | O 73%, Al 21% |
| 345.6 | A | 0.0020 | 0.916 | 6.50 | 6.66 | 0.73 | 1.4 | O 68%, Al 25% |
| 350.4 | A | 0.0515 | 1.01 | 9.37 | 8.42 | 0.48 | 1.7 | O 80% |
| 357.2 | A | 0.0054 | 0.661 | 4.87 | 5.81 | 0.69 | 1.1 | O 92% |
| 367.0 | A | 0.0636 | 2.33 | 19.2 | 19.7 | 0.57 | 3.7 | O 79%, Al 16% |
| 374.3 | A | 0.0201 | 1.86 | 13.9 | 11.2 | 0.67 | 2.1 | O 72%, Al 22% |
| 378.8 | A | 0.161 | 1.34 | 16.6 | 13.6 | 0.32 | 2.5 | O 74%, Al 20% |
| 383.3 | A | 0.0689 | 1.50 | 13.6 | 13.2 | 0.49 | 2.4 | O 65%, Al 30% |
| 386.1 | A | 0.0500 | 1.24 | 10.9 | 9.58 | 0.52 | 1.7 | O 68%, Al 26% |
| 390.2 | A | 0.0180 | 0.688 | 5.62 | 8.57 | 0.58 | 1.5 | O 81%, Al 15% |
| 396.6 | A | 0.0028 | 1.15 | 8.15 | 10.5 | 0.73 | 1.8 | O 80%, Al 18% |
| 398.7 | A | 0.0373 | 0.921 | 8.12 | 11.5 | 0.52 | 1.9 | O 74%, Al 23% |
| 401.9 | A | 0.268 | 2.28 | 28.1 | 19.3 | 0.32 | 3.2 | O 64%, Al 29% |
| 414.7 | A | 0.0308 | 4.51 | 33.0 | 18.2 | 0.70 | 2.9 | O 76%, Al 20% |
| 418.7 | A | 0.0025 | 1.20 | 8.55 | 11.5 | 0.73 | 1.8 | O 78%, Al 17% |
| 428.9 | A | 0.0011 | 1.06 | 7.43 | 7.61 | 0.74 | 1.2 | O 64%, Al 34% |
| 434.4 | A | 0.0868 | 0.471 | 7.20 | 9.51 | 0.24 | 1.4 | O 73%, Al 21% |
| 439.8 | A | 0.0619 | 2.83 | 22.6 | 16.9 | 0.60 | 2.5 | O 75%, Al 21% |
| 445.9 | A | 0.0133 | 1.89 | 13.8 | 12.6 | 0.70 | 1.8 | O 64%, Al 33%; stretches Al–O |
| 450.1 | A | 0.0032 | 1.28 | 9.12 | 16.5 | 0.73 | 2.4 | O 75%, Al 20% |
| 451.5 | A | 0.171 | 3.67 | 33.4 | 27.1 | 0.49 | 3.9 | O 85% |
| 459.5 | A | 0.0192 | 2.30 | 17.0 | 16.8 | 0.69 | 2.3 | O 79%, Al 19% |
| 467.8 | A | 0.190 | 9.82 | 77.3 | 60.8 | 0.62 | 8.2 | O 87% |
| 476.7 | A | 0.0557 | 4.82 | 36.3 | 39.3 | 0.66 | 5.2 | O 89% |
| 481.4 | A | 0.0359 | 9.46 | 67.8 | 52.2 | 0.72 | 6.8 | O 83%, Al 15% |
| 492.3 | A | 0 | 1.34 | 9.40 | 8.00 | 0.75 | 1.0 | O 82% |
| 495.4 | A | 0.0011 | 0.926 | 6.53 | 6.60 | 0.74 | 0.8 | O 92% |
| 501.8 | A | 0.0267 | 0.842 | 7.10 | 5.59 | 0.55 | 0.7 | O 77%, Al 19% |
| 503.2 | A | 0.0408 | 1.15 | 9.91 | 8.94 | 0.54 | 1.1 | O 85% |
| 515.1 | A | 0.0009 | 1.67 | 11.7 | 13.4 | 0.75 | 1.6 | O 72%, Al 25%; stretches Al–O |
| 521.3 | A | 0.424 | 1.94 | 32.7 | 24.3 | 0.22 | 2.8 | O 59%, Al 38%; stretches Al–O |
| 528.2 | A | 0.0128 | 1.28 | 9.56 | 19.1 | 0.67 | 2.2 | O 83% |
| 532.5 | A | 0.0478 | 2.93 | 22.7 | 20.0 | 0.63 | 2.3 | O 75%, Al 22% |
| 534.4 | A | 0.190 | 0.988 | 15.5 | 16.2 | 0.24 | 1.8 | O 88% |
| 537.9 | A | 0.0687 | 4.69 | 35.9 | 28.4 | 0.64 | 3.2 | O 88% |
| 547.6 | A | 0.0365 | 2.93 | 22.1 | 16.7 | 0.66 | 1.8 | O 71%, Al 26%; stretches Al–O and W–O |
| 561.6 | A | 0.0086 | 1.55 | 11.2 | 13.3 | 0.71 | 1.4 | O 63%, Al 34%; stretches Al–O |
| 570.4 | A | 0.0020 | 2.29 | 16.1 | 12.1 | 0.74 | 1.2 | O 74%, Al 24%; stretches Al–O |
| 579.7 | A | 0.0541 | 1.31 | 11.6 | 11.9 | 0.51 | 1.2 | O 82%, Al 16%; stretches W–O and Al–O |
| 589.1 | A | 0.321 | 0.692 | 19.3 | 18.5 | 0.12 | 1.8 | O 87%; stretches W–O |
| 607.2 | A | 0.0159 | 5.77 | 41.1 | 46.2 | 0.73 | 4.4 | O 95%; stretches W–O |
| 619.5 | A | 0.560 | 2.09 | 39.8 | 22.3 | 0.19 | 2.1 | O 91%; stretches W–O |
| 636.1 | A | 0.554 | 1.24 | 33.6 | 23.2 | 0.12 | 2.1 | O 93%; stretches W–O |
| 653.5 | A | 0.0306 | 2.12 | 16.2 | 17.4 | 0.65 | 1.5 | O 91%; stretches W–O |
| 677.8 | A | 0.840 | 4.27 | 67.7 | 41.2 | 0.23 | 3.4 | O 93%; stretches W–O |
| 696.8 | A | 0.0760 | 5.40 | 41.3 | 36.9 | 0.65 | 3.0 | O 94%; stretches W–O |
| 702.2 | A | 0.0162 | 5.21 | 37.2 | 39.1 | 0.72 | 3.1 | O 96%; stretches W–O |
| 713.2 | A | 0.629 | 2.24 | 43.9 | 38.1 | 0.18 | 3.0 | O 93%; stretches W–O |
| 725.9 | A | 0.0087 | 2.09 | 15.0 | 15.8 | 0.72 | 1.2 | O 94%; stretches W–O |
| 738.9 | A | 0.0020 | 1.71 | 12.1 | 14.4 | 0.74 | 1.1 | O 91%; stretches W–O |
| 750.2 | A | 0.221 | 4.21 | 39.4 | 38.3 | 0.47 | 2.8 | O 93%; stretches W–O |
| 757.1 | A | 0.130 | 4.40 | 36.6 | 32.3 | 0.56 | 2.3 | O 95%; stretches W–O |
| 793.8 | A | 0.720 | 4.77 | 65.8 | 46.8 | 0.28 | 3.2 | O 95%; stretches W–O |
| 804.2 | A | 0.274 | 2.71 | 31.3 | 40.2 | 0.35 | 2.7 | O 96%; stretches W–O |
| 834.9 | A | 0.246 | 9.02 | 74.2 | 61.0 | 0.57 | 3.9 | O 96%; stretches W–O |
| 846.0 | A | 1.71 | 17.9 | 202 | 156 | 0.36 | 9.7 | O 94%; stretches W–O |
| 873.9 | A | 2.59 | 0.690 | 121 | 61.2 | 0.02 | 3.7 | O 94%; stretches W–O |
| 893.7 | A | 1.56 | 3.86 | 97.2 | 110 | 0.14 | 6.4 | O 93%; stretches W–O |
| 919.5 | A | 4.75 | 1.93 | 227 | 210 | 0.03 | 11.8 | O 96%; stretches W–O |
| 931.0 | A | 1.22 | 4.77 | 88.5 | 75.4 | 0.19 | 4.2 | O 97%; stretches W–O |
| 947.8 | A | 1.17 | 2.32 | 68.9 | 97.4 | 0.11 | 5.3 | O 95%; stretches W–O |
| 955.7 | A | 6.26 | 2.39 | 298 | 305 | 0.02 | 16.4 | O 95%; stretches W–O |
| 968.0 | A | 7.88 | 3.04 | 376 | 224 | 0.02 | 11.8 | O 95%; stretches W–O and Al–O |
| 974.3 | A | 0.641 | 0.655 | 33.4 | 102 | 0.06 | 5.3 | O 95%; stretches W–O |
| 981.8 | A | 44.3 | 1.57 | 2004 | 1929 | 0.00 | 100.0 | O 95%; stretches W–O |

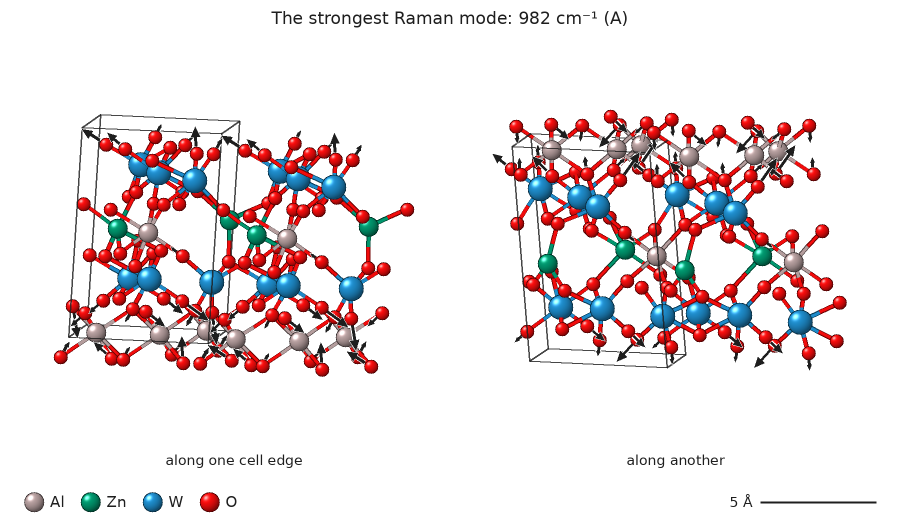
The strongest Raman mode of polymorph F2 of Al2ZnW3O13, at 982 cm⁻¹ (A). Its kinetic energy and motion: O 95%; stretches W–O. The arrows give the atoms' displacements, much enlarged and seen along two edges of the cell. Those under 15% of the largest are left out.

With each line a Lorentzian of 6 cm⁻¹, an assumed width, the spectrum's peaks are as follows, in % of the tallest.

| cm⁻¹ | Height |
| --- | --- |
| 64 | 7.7 |
| 72 | 5.1 |
| 89 | 1.5 |
| 100 | 7.1 |
| 114 | 2.9 |
| 131 | 1.9 |
| 141 | 5.1 |
| 160 | 1.8 |
| 167 | 2.2 |
| 177 | 4.2 |
| 195 | 5.1 |
| 210 | 5.0 |
| 228 | 5.4 |
| 238 | 4.7 |
| 249 | 5.8 |
| 262 | 7.8 |
| 276 | 5.1 |
| 285 | 5.5 |
| 290 | 4.8 |
| 298 | 3.3 |
| 304 | 3.6 |
| 320 | 1.9 |
| 338 | 6.1 |
| 343 | 5.8 |
| 357 | 2.4 |
| 367 | 4.7 |
| 375 | 4.1 |
| 379 | 4.7 |
| 384 | 5.0 |
| 400 | 5.4 |
| 401 | 5.4 |
| 415 | 4.2 |
| 430 | 2.4 |
| 435 | 3.0 |
| 440 | 4.1 |
| 451 | 7.3 |
| 460 | 4.5 |
| 468 | 9.6 |
| 477 | 8.4 |
| 481 | 9.0 |
| 493 | 2.6 |
| 502 | 2.5 |
| 516 | 2.8 |
| 522 | 4.0 |
| 534 | 5.7 |
| 547 | 2.6 |
| 562 | 1.9 |
| 570 | 1.8 |
| 580 | 1.7 |
| 589 | 2.2 |
| 607 | 4.6 |
| 620 | 2.5 |
| 636 | 2.3 |
| 654 | 1.7 |
| 678 | 3.6 |
| 697 | 4.0 |
| 702 | 4.1 |
| 713 | 3.4 |
| 726 | 1.6 |
| 739 | 1.5 |
| 750 | 3.3 |
| 757 | 2.9 |
| 794 | 3.5 |
| 804 | 3.1 |
| 835 | 4.7 |
| 846 | 10.0 |
| 874 | 4.1 |
| 894 | 6.8 |
| 920 | 12.5 |
| 931 | 5.8 |
| 948 | 8.7 |
| 956 | 19.0 |
| 968 | 18.2 |
| 982 | 100.0 |

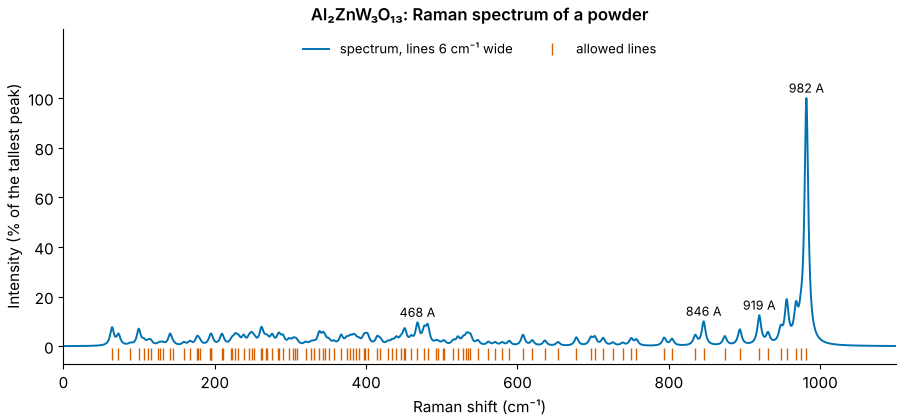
The Stokes Raman spectrum of a powder of polymorph F2 of Al2ZnW3O13, for a laser at 532 nm and 300 K, with resonance left out, with an assumed width of 6 cm⁻¹. The ticks mark every real line that symmetry allows.

## Error bars

The program's estimate of 0.109 Å² is 1% of the largest slope, 13.8 Å². An area goes as a slope's square, so the strongest lines' areas are within about 2%, and weak lines' less well.

The error bars are numerical, and rounded up. They leave out the functional's own error, which is usually the larger, and all effects of temperature.

```
Our DFT code, r²SCAN, the Raman tensors by third-order perturbation theory: 38 atoms (P1 at rest), 3×3×2 k-points, 500 eV, 11 s on one NVIDIA H100 GPU
```

## Limits

The polarisability is the static one. Widths are assumed, and overtones and longitudinal lines are left out.
